# Absorption with the atoms in motion: K2NaCa6Ta6Tl2CuO24, polymorph S98

The nominal charges in K2NaCa6Ta6Tl2CuO24 are K +1, Na +1, Ca +2, Ta +5, Tl +1, Cu +1 and O -2.

## Absorption with the atoms in motion, of K2NaCa6Ta6Tl2CuO24 in polymorph S98

Structure: S98 (P1), 42 atoms

Displacing a supercell's atoms lets light drive transitions that the static crystal forbids, by momentum or by symmetry, and it shifts and smears the allowed ones. So the independent-particle spectrum of the main supercell of 84 atoms, from the calculation of the gap against temperature, is compared at rest and as displaced for 300 K. Each is VASP's, in r²SCAN+rVV10 at the held density, on a 4×3×3 mesh of 18 distinct wave vectors, with Gaussians of 0.1 eV. It is used up to 5.56 eV, within which the empty bands cover every transition. The density comes from one wave vector and the mesh need not have the crystal's symmetry, so directions that should be alike can differ a little.

### At rest

The least gap on the mesh is 1.5611 eV. VASP printed these diagonal components:

```
  frequency dependent IMAGINARY DIELECTRIC FUNCTION (independent particle, no local field effects) density-density
     E(ev)      X         Y         Z
    1.000000    0.000000    0.000000    0.000000
    1.100000    0.000000    0.000000    0.000000
    1.200000    0.000000    0.000000    0.000000
    1.300000    0.000000    0.000000    0.000000
    1.400000    0.000000    0.000000    0.000000
    1.500000    0.000058    0.000085    0.000002
    1.600000    0.008656    0.011069    0.000226
    1.700000    0.238414    0.245815    0.005738
    1.800000    1.411009    1.076176    0.029500
    1.900000    2.467357    1.226127    0.039787
    2.000000    2.246918    0.708775    0.028840
    2.100000    1.802247    0.451955    0.031025
    2.200000    1.236115    0.301292    0.034469
    2.300000    1.199785    0.285937    0.029290
    2.400000    1.241555    0.186623    0.023884
    2.500000    2.583025    0.248803    0.026259
    2.600000    2.102176    0.204249    0.024623
    2.700000    1.572257    0.260025    0.019776
    2.800000    1.251616    0.211811    0.024942
    2.900000    1.655420    0.181992    0.031202
    3.000000    1.815331    0.214288    0.059860
    3.100000    1.330106    0.358354    0.129417
    3.200000    1.332070    0.577940    0.248349
    3.300000    1.308940    0.608502    0.267754
    3.400000    1.399849    0.682198    0.270678
    3.500000    1.437967    0.818087    0.410160
    3.600000    1.607126    0.878261    0.519377
    3.700000    1.514400    0.850059    0.555866
    3.800000    1.317929    0.903223    0.633630
    3.900000    1.261859    1.135450    0.726406
    4.000000    1.413354    1.440932    0.779965
    4.100000    1.565118    1.294164    0.804004
    4.200000    1.509077    1.023494    0.866845
    4.300000    1.337547    0.818051    0.825635
    4.400000    1.439669    0.836700    0.856816
    4.500000    1.627985    1.074641    1.069272
    4.600000    2.001839    1.322618    1.428962
    4.700000    2.272067    1.619230    1.811690
    4.800000    2.561423    2.071058    2.183679
    4.900000    3.174017    2.595627    2.790832
    5.000000    3.715056    3.191539    3.479974
    5.100000    3.660809    3.733039    4.015789
    5.200000    3.364514    4.259501    4.476021
    5.300000    3.167986    4.569938    4.886668
    5.400000    3.221271    4.742107    5.144636
    5.500000    3.565491    4.896065    5.541262
```

### At 300 K, pattern 1, forward

The least gap on the mesh is 1.5169 eV. VASP printed these diagonal components:

```
  frequency dependent IMAGINARY DIELECTRIC FUNCTION (independent particle, no local field effects) density-density
     E(ev)      X         Y         Z
    1.000000    0.000000    0.000000    0.000000
    1.100000    0.000000    0.000000    0.000000
    1.200000    0.000001    0.000000    0.000000
    1.300000    0.000194    0.000009    0.000001
    1.400000    0.008139    0.000338    0.000036
    1.500000    0.060053    0.002640    0.000339
    1.600000    0.164066    0.040825    0.002049
    1.700000    1.025407    0.485941    0.021149
    1.800000    2.910489    1.189015    0.055590
    1.900000    3.084581    0.887032    0.040799
    2.000000    2.595181    0.536495    0.025410
    2.100000    2.153247    0.405358    0.028130
    2.200000    1.724574    0.312532    0.028254
    2.300000    1.436771    0.227613    0.021640
    2.400000    1.842532    0.204046    0.020491
    2.500000    2.738041    0.298817    0.033030
    2.600000    2.203081    0.260234    0.037678
    2.700000    1.860246    0.293225    0.051768
    2.800000    1.402808    0.275327    0.072180
    2.900000    1.308747    0.266430    0.097016
    3.000000    1.219256    0.285517    0.116438
    3.100000    1.197295    0.360083    0.156850
    3.200000    1.211913    0.600489    0.254016
    3.300000    1.204710    0.766032    0.317683
    3.400000    1.121558    0.729150    0.322219
    3.500000    1.076763    0.802079    0.355711
    3.600000    1.049409    0.859026    0.457109
    3.700000    1.171680    0.957610    0.631949
    3.800000    1.419439    1.061490    0.751930
    3.900000    1.529818    1.066220    0.768537
    4.000000    1.457319    1.087016    0.725482
    4.100000    1.389016    1.118249    0.745562
    4.200000    1.485578    1.119423    0.881571
    4.300000    1.595193    1.142365    1.085866
    4.400000    1.840485    1.254042    1.355066
    4.500000    2.034433    1.433725    1.640625
    4.600000    2.175330    1.731191    1.969409
    4.700000    2.523999    2.224657    2.451582
    4.800000    2.819371    2.675971    2.822649
    4.900000    3.009346    3.012013    3.130328
    5.000000    3.185983    3.338999    3.656664
    5.100000    3.245387    3.678965    4.288192
    5.200000    3.421884    4.010361    4.712473
    5.300000    3.716948    4.357058    5.035459
    5.400000    3.849177    4.668484    5.372882
    5.500000    4.062924    4.929120    5.748461
```

### At 300 K, pattern 1, reversed

The least gap on the mesh is 1.7853 eV. VASP printed these diagonal components:

```
  frequency dependent IMAGINARY DIELECTRIC FUNCTION (independent particle, no local field effects) density-density
     E(ev)      X         Y         Z
    1.000000    0.000000    0.000000    0.000000
    1.100000    0.000000    0.000000    0.000000
    1.200000    0.000000    0.000000    0.000000
    1.300000    0.000000    0.000000    0.000000
    1.400000    0.000000    0.000000    0.000000
    1.500000    0.000002    0.000011    0.000000
    1.600000    0.000276    0.001409    0.000041
    1.700000    0.009929    0.030463    0.000930
    1.800000    0.089804    0.142147    0.004345
    1.900000    0.390869    0.372722    0.009000
    2.000000    1.160122    0.886891    0.020735
    2.100000    1.678703    0.872552    0.027040
    2.200000    1.576450    0.509810    0.028676
    2.300000    1.364387    0.317700    0.038847
    2.400000    0.674347    0.238325    0.035270
    2.500000    0.373400    0.200915    0.033806
    2.600000    1.331540    0.250857    0.043446
    2.700000    2.556355    0.224602    0.060975
    2.800000    1.887957    0.279882    0.115516
    2.900000    1.230421    0.445615    0.158063
    3.000000    1.304255    0.604899    0.168788
    3.100000    2.027952    0.566306    0.183991
    3.200000    2.263965    0.562940    0.227194
    3.300000    1.872951    0.604813    0.295806
    3.400000    1.545804    0.626625    0.302086
    3.500000    1.543636    0.710482    0.295576
    3.600000    1.702070    0.984355    0.367108
    3.700000    1.750895    1.201100    0.534040
    3.800000    1.639540    1.201349    0.706611
    3.900000    1.748251    1.127602    0.860700
    4.000000    1.734904    1.103839    0.954732
    4.100000    1.554813    1.156729    0.997252
    4.200000    1.563085    1.124564    0.996061
    4.300000    1.690468    1.238709    1.064325
    4.400000    1.758987    1.494648    1.273518
    4.500000    1.958112    1.726772    1.553373
    4.600000    2.395918    1.998508    1.764598
    4.700000    2.793858    2.273624    2.051484
    4.800000    3.041492    2.602382    2.469699
    4.900000    3.089059    2.973267    2.842742
    5.000000    3.192469    3.423424    3.382363
    5.100000    3.418664    3.858933    4.043846
    5.200000    3.373566    4.182465    4.411801
    5.300000    3.418278    4.597030    4.688041
    5.400000    3.749730    4.822848    5.112651
    5.500000    4.033470    4.916282    5.420256
```

### At 300 K, pattern 2, forward

The least gap on the mesh is 1.4796 eV. VASP printed these diagonal components:

```
  frequency dependent IMAGINARY DIELECTRIC FUNCTION (independent particle, no local field effects) density-density
     E(ev)      X         Y         Z
    1.000000    0.000000    0.000000    0.000000
    1.100000    0.000000    0.000000    0.000000
    1.200000    0.000015    0.000014    0.000000
    1.300000    0.002460    0.002167    0.000018
    1.400000    0.069937    0.053049    0.000508
    1.500000    0.448304    0.256869    0.004867
    1.600000    1.172224    0.479014    0.024810
    1.700000    1.900177    0.802432    0.050480
    1.800000    2.033112    0.820333    0.047682
    1.900000    1.733273    0.585538    0.033718
    2.000000    1.390415    0.442752    0.027583
    2.100000    1.436667    0.341830    0.029373
    2.200000    1.674145    0.147519    0.029717
    2.300000    1.456153    0.129729    0.022170
    2.400000    1.241787    0.149471    0.016039
    2.500000    1.537181    0.177466    0.023725
    2.600000    1.866082    0.311842    0.040722
    2.700000    2.019951    0.287327    0.049507
    2.800000    2.204600    0.280201    0.067522
    2.900000    1.808573    0.274930    0.092825
    3.000000    1.516980    0.363222    0.148915
    3.100000    1.522151    0.595005    0.240247
    3.200000    1.509008    0.662169    0.251962
    3.300000    1.492725    0.712640    0.260602
    3.400000    1.447765    0.785218    0.313364
    3.500000    1.323121    0.844521    0.404875
    3.600000    1.226922    0.795766    0.539377
    3.700000    1.218453    0.824121    0.621692
    3.800000    1.268020    0.892260    0.668608
    3.900000    1.272745    0.955398    0.721923
    4.000000    1.242986    0.961658    0.718147
    4.100000    1.272543    1.064623    0.761309
    4.200000    1.293959    1.151802    0.893069
    4.300000    1.396029    1.167788    0.970246
    4.400000    1.595598    1.224818    1.053943
    4.500000    1.873777    1.354234    1.398289
    4.600000    2.124567    1.559566    1.883694
    4.700000    2.259784    1.782488    2.254215
    4.800000    2.501603    2.131781    2.659874
    4.900000    2.811892    2.545846    3.025908
    5.000000    2.971775    2.975461    3.626625
    5.100000    3.085295    3.484858    4.272308
    5.200000    3.238999    3.854058    4.634988
    5.300000    3.414746    4.216328    5.034303
    5.400000    3.560122    4.677913    5.463417
    5.500000    3.784178    5.043861    5.683615
```

### At 300 K, pattern 2, reversed

The least gap on the mesh is 1.6819 eV. VASP printed these diagonal components:

```
  frequency dependent IMAGINARY DIELECTRIC FUNCTION (independent particle, no local field effects) density-density
     E(ev)      X         Y         Z
    1.000000    0.000000    0.000000    0.000000
    1.100000    0.000000    0.000000    0.000000
    1.200000    0.000000    0.000000    0.000000
    1.300000    0.000000    0.000000    0.000000
    1.400000    0.000002    0.000009    0.000000
    1.500000    0.000292    0.001157    0.000008
    1.600000    0.009414    0.023552    0.000195
    1.700000    0.066657    0.092639    0.000906
    1.800000    0.170379    0.115866    0.001249
    1.900000    0.363502    0.196796    0.003107
    2.000000    0.982524    0.758410    0.017078
    2.100000    1.820869    1.232908    0.032757
    2.200000    1.908692    0.851296    0.027401
    2.300000    1.530978    0.478586    0.017760
    2.400000    1.568095    0.263429    0.015802
    2.500000    2.655369    0.244144    0.024709
    2.600000    2.579650    0.237155    0.030059
    2.700000    2.101709    0.273590    0.035930
    2.800000    1.771905    0.263530    0.048874
    2.900000    1.751262    0.267387    0.085516
    3.000000    1.521447    0.395557    0.143843
    3.100000    1.379359    0.498947    0.155727
    3.200000    1.479122    0.600787    0.216499
    3.300000    1.614738    0.721229    0.307027
    3.400000    1.583511    0.741077    0.354712
    3.500000    1.396315    0.689515    0.424860
    3.600000    1.382358    0.727185    0.579486
    3.700000    1.524844    0.903026    0.755539
    3.800000    1.553831    1.206491    0.771861
    3.900000    1.567868    1.459619    0.795268
    4.000000    1.490576    1.452972    0.878719
    4.100000    1.377187    1.321285    0.897532
    4.200000    1.475953    1.314908    0.919073
    4.300000    1.587444    1.400975    1.067467
    4.400000    1.892410    1.611482    1.351258
    4.500000    2.152633    1.889695    1.732615
    4.600000    2.376272    2.167046    2.002353
    4.700000    2.729802    2.439509    2.276064
    4.800000    3.148759    2.894151    2.815869
    4.900000    3.479103    3.330813    3.363925
    5.000000    3.663926    3.566169    3.751534
    5.100000    3.709242    3.847133    4.194519
    5.200000    3.674552    4.271184    4.412271
    5.300000    3.657235    4.571676    4.666797
    5.400000    3.903563    4.915662    5.053863
    5.500000    4.171042    5.065373    5.458249
```

### The onset and the weight

VASP's data file has the same curves more finely. Averaged over the three directions, over steps of 0.02 eV, and over each pair of arrangements, they are:

```
E (eV), at rest, pattern 1, pattern 2
1.26 0.0000 0.0000 0.0001
1.28 0.0000 0.0000 0.0003
1.30 0.0000 0.0000 0.0008
1.32 0.0000 0.0001 0.0018
1.34 0.0000 0.0002 0.0036
1.36 0.0000 0.0004 0.0069
1.38 0.0000 0.0008 0.0124
1.40 0.0000 0.0014 0.0208
1.42 0.0000 0.0024 0.0328
1.44 0.0000 0.0039 0.0488
1.46 0.0000 0.0057 0.0688
1.48 0.0000 0.0080 0.0923
1.50 0.0001 0.0105 0.1187
1.52 0.0002 0.0132 0.1476
1.54 0.0004 0.0162 0.1786
1.56 0.0012 0.0199 0.2117
1.58 0.0030 0.0256 0.2472
1.60 0.0069 0.0352 0.2850
1.62 0.0149 0.0520 0.3250
1.64 0.0299 0.0798 0.3664
1.66 0.0564 0.1226 0.4082
1.68 0.0996 0.1836 0.4486
1.70 0.1650 0.2633 0.4851
1.72 0.2568 0.3587 0.5147
1.74 0.3762 0.4631 0.5346
1.76 0.5195 0.5665 0.5432
1.78 0.6779 0.6585 0.5411
1.80 0.8381 0.7303 0.5312
1.82 0.9849 0.7776 0.5177
1.84 1.1048 0.8012 0.5045
1.86 1.1886 0.8069 0.4942
1.88 1.2336 0.8030 0.4880
1.90 1.2426 0.7979 0.4863
1.92 1.2220 0.7980 0.4901
1.94 1.1799 0.8065 0.5016
1.96 1.1237 0.8235 0.5233
1.98 1.0601 0.8462 0.5575
2.00 0.9951 0.8706 0.6037
2.02 0.9344 0.8914 0.6579
2.04 0.8816 0.9034 0.7131
2.06 0.8378 0.9028 0.7613
2.08 0.7996 0.8879 0.7961
2.10 0.7614 0.8603 0.8148
2.12 0.7175 0.8244 0.8191
2.14 0.6663 0.7860 0.8134
2.16 0.6116 0.7504 0.8023
2.18 0.5616 0.7206 0.7887
2.20 0.5252 0.6970 0.7729
2.22 0.5069 0.6770 0.7527
2.24 0.5047 0.6569 0.7260
2.26 0.5103 0.6327 0.6913
2.28 0.5128 0.6027 0.6501
2.30 0.5042 0.5678 0.6061
2.32 0.4832 0.5325 0.5651
2.34 0.4571 0.5033 0.5338
2.36 0.4396 0.4869 0.5180
2.38 0.4458 0.4870 0.5211
2.40 0.4864 0.5032 0.5435
2.42 0.5632 0.5303 0.5820
2.44 0.6674 0.5607 0.6311
2.46 0.7808 0.5868 0.6840
2.48 0.8815 0.6042 0.7340
2.50 0.9499 0.6127 0.7764
2.52 0.9750 0.6162 0.8085
2.54 0.9572 0.6208 0.8299
2.56 0.9075 0.6325 0.8417
2.58 0.8423 0.6549 0.8458
2.60 0.7778 0.6883 0.8440
2.62 0.7247 0.7295 0.8377
2.64 0.6862 0.7723 0.8281
2.66 0.6593 0.8094 0.8166
2.68 0.6382 0.8335 0.8049
2.70 0.6171 0.8400 0.7949
2.72 0.5930 0.8274 0.7877
2.74 0.5659 0.7984 0.7834
2.76 0.5380 0.7585 0.7808
2.78 0.5134 0.7145 0.7778
2.80 0.4969 0.6727 0.7726
2.82 0.4931 0.6379 0.7642
2.84 0.5052 0.6122 0.7530
2.86 0.5337 0.5959 0.7400
2.88 0.5752 0.5874 0.7265
2.90 0.6227 0.5846 0.7135
2.92 0.6668 0.5853 0.7019
2.94 0.6992 0.5884 0.6924
2.96 0.7145 0.5939 0.6855
2.98 0.7122 0.6029 0.6819
3.00 0.6960 0.6169 0.6819
3.02 0.6719 0.6365 0.6859
3.04 0.6462 0.6612 0.6936
3.06 0.6244 0.6896 0.7046
3.08 0.6104 0.7193 0.7178
3.10 0.6067 0.7486 0.7319
3.12 0.6146 0.7760 0.7456
3.14 0.6336 0.8007 0.7577
3.16 0.6608 0.8221 0.7681
3.18 0.6913 0.8398 0.7773
3.20 0.7189 0.8531 0.7867
3.22 0.7382 0.8614 0.7975
3.24 0.7465 0.8645 0.8103
3.26 0.7447 0.8621 0.8244
3.28 0.7369 0.8549 0.8387
3.30 0.7287 0.8435 0.8513
3.32 0.7255 0.8291 0.8612
3.34 0.7302 0.8133 0.8678
3.36 0.7431 0.7978 0.8713
3.38 0.7622 0.7845 0.8722
3.40 0.7842 0.7749 0.8708
3.42 0.8064 0.7699 0.8675
3.44 0.8272 0.7700 0.8626
3.46 0.8470 0.7751 0.8569
3.48 0.8671 0.7845 0.8514
3.50 0.8889 0.7976 0.8474
3.52 0.9131 0.8136 0.8458
3.54 0.9390 0.8324 0.8476
3.56 0.9642 0.8536 0.8531
3.58 0.9859 0.8773 0.8624
3.60 1.0011 0.9033 0.8754
3.62 1.0080 0.9310 0.8916
3.64 1.0066 0.9597 0.9106
3.66 0.9984 0.9883 0.9314
3.68 0.9864 1.0157 0.9530
3.70 0.9736 1.0410 0.9745
3.72 0.9627 1.0638 0.9948
3.74 0.9550 1.0837 1.0134
3.76 0.9509 1.1011 1.0301
3.78 0.9498 1.1163 1.0455
3.80 0.9518 1.1300 1.0602
3.82 0.9575 1.1426 1.0748
3.84 0.9681 1.1545 1.0896
3.86 0.9853 1.1656 1.1042
3.88 1.0099 1.1754 1.1176
3.90 1.0416 1.1834 1.1286
3.92 1.0782 1.1885 1.1359
3.94 1.1169 1.1902 1.1387
3.96 1.1540 1.1884 1.1371
3.98 1.1862 1.1837 1.1317
4.00 1.2109 1.1772 1.1242
4.02 1.2269 1.1702 1.1163
4.04 1.2343 1.1643 1.1103
4.06 1.2345 1.1604 1.1078
4.08 1.2295 1.1591 1.1097
4.10 1.2210 1.1604 1.1160
4.12 1.2100 1.1640 1.1256
4.14 1.1966 1.1693 1.1374
4.16 1.1800 1.1762 1.1499
4.18 1.1589 1.1847 1.1624
4.20 1.1329 1.1952 1.1748
4.22 1.1025 1.2086 1.1877
4.24 1.0701 1.2256 1.2021
4.26 1.0389 1.2470 1.2192
4.28 1.0126 1.2729 1.2401
4.30 0.9944 1.3031 1.2653
4.32 0.9862 1.3369 1.2951
4.34 0.9883 1.3736 1.3293
4.36 0.9997 1.4127 1.3676
4.38 1.0189 1.4537 1.4096
4.40 1.0448 1.4962 1.4551
4.42 1.0763 1.5400 1.5042
4.44 1.1134 1.5849 1.5569
4.46 1.1560 1.6305 1.6131
4.48 1.2041 1.6770 1.6724
4.50 1.2576 1.7246 1.7336
4.52 1.3162 1.7741 1.7951
4.54 1.3792 1.8262 1.8553
4.56 1.4459 1.8818 1.9129
4.58 1.5148 1.9416 1.9673
4.60 1.5844 2.0061 2.0188
4.62 1.6527 2.0754 2.0687
4.64 1.7184 2.1491 2.1188
4.66 1.7811 2.2265 2.1713
4.68 1.8413 2.3063 2.2281
4.70 1.9011 2.3864 2.2907
4.72 1.9629 2.4651 2.3600
4.74 2.0292 2.5405 2.4359
4.76 2.1021 2.6113 2.5176
4.78 2.1829 2.6772 2.6037
4.80 2.2727 2.7383 2.6920
4.82 2.3717 2.7955 2.7801
4.84 2.4802 2.8497 2.8655
4.86 2.5977 2.9024 2.9465
4.88 2.7229 2.9551 3.0221
4.90 2.8536 3.0097 3.0927
4.92 2.9864 3.0682 3.1596
4.94 3.1173 3.1323 3.2248
4.96 3.2421 3.2032 3.2901
4.98 3.3576 3.2807 3.3570
5.00 3.4614 3.3635 3.4260
5.02 3.5523 3.4488 3.4966
5.04 3.6305 3.5334 3.5674
5.06 3.6968 3.6140 3.6368
5.08 3.7534 3.6884 3.7031
5.10 3.8030 3.7552 3.7653
5.12 3.8489 3.8149 3.8227
5.14 3.8940 3.8689 3.8756
5.16 3.9400 3.9194 3.9245
5.18 3.9868 3.9687 3.9704
5.20 4.0332 4.0189 4.0143
5.22 4.0772 4.0711 4.0579
5.24 4.1170 4.1259 4.1028
5.26 4.1517 4.1830 4.1507
5.28 4.1817 4.2419 4.2030
5.30 4.2081 4.3022 4.2605
5.32 4.2332 4.3630 4.3231
5.34 4.2595 4.4237 4.3898
5.36 4.2896 4.4833 4.4588
5.38 4.3259 4.5408 4.5281
5.40 4.3698 4.5958 4.5955
5.42 4.4217 4.6484 4.6592
5.44 4.4803 4.6993 4.7179
5.46 4.5428 4.7497 4.7717
5.48 4.6062 4.8004 4.8211
5.50 4.6674 4.8517 4.8676
5.52 4.7250 4.9026 4.9131
5.54 4.7796 4.9517 4.9590
```

Each is summed from zero, a row standing for 0.01 eV on either side, and the table gives the photon energy by which the area reaches each value. Areas are used since the mesh leaves spikes in the curve itself.

| Area under ε₂ from zero (eV) | Reached at rest by (eV) | At 300 K, pattern 1 (eV) | At 300 K, pattern 2 (eV) | Shift (meV) |
| --- | --- | --- | --- | --- |
| 0.01 | 1.720 | 1.681 | 1.522 | −118 ± 80 |
| 0.03 | 1.769 | 1.743 | 1.611 | −92 ± 66 |
| 0.1 | 1.848 | 1.845 | 1.766 | −43 ± 39 |
| 0.3 | 2.023 | 2.082 | 2.108 | +72 ± 13 |
| 1 | 3.102 | 3.137 | 3.071 | +2 ± 33 |
| 3 | 4.849 | 4.746 | 4.743 | −104 ± 2 |

The area in each window, in eV, shows how the motion changes the absorption there.

| Window (eV) | At rest | At 300 K |
| --- | --- | --- |
| 1.0 to 1.5 | 0.0000 | 0.0038 ± 0.0032 |
| 1.5 to 2.0 | 0.2777 | 0.2198 ± 0.0060 |
| 2.0 to 2.5 | 0.3203 | 0.3407 ± 0.0027 |
| 2.5 to 3.0 | 0.3368 | 0.3631 ± 0.0237 |
| 3.0 to 3.5 | 0.3612 | 0.3968 ± 0.0040 |
| 3.5 to 4.0 | 0.5019 | 0.5140 ± 0.0114 |
| 4.0 to 4.5 | 0.5613 | 0.6497 ± 0.0086 |
| 4.5 to 5.0 | 1.0955 | 1.2670 ± 0.0001 |
| 5.0 to 5.5 | 2.0494 | 2.0793 ± 0.0001 |

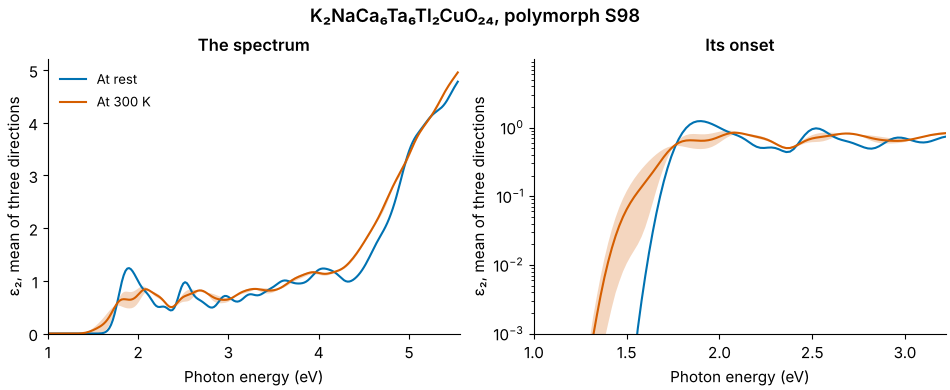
The imaginary part of the permittivity in a supercell of 84 atoms, at rest and displaced as at 300 K, on a linear and a logarithmic scale. The shading spans the two pairs of arrangements. Both curves have the same Gaussian smearing of 0.1 eV.

### Limits

The mesh's least gap at rest is 1.56 eV, against 1.55 eV at the wave vectors where the gap's shift is followed. A mesh this coarse can leave false peaks in either curve, and no finer one was tried.

The smallest areas can follow the smearing's tail and each arrangement's outermost levels, whose least gaps on the mesh are 1.52, 1.79, 1.48 and 1.68 eV. Those depend on the supercell's size, so these shifts aren't the gap's.

Electrons and holes don't interact, the gap is that of r²SCAN+rVV10, and spin–orbit coupling, thermal expansion and polar waves longer than the supercell are left out.

The bars are half the difference between two pairs of arrangements, and at least one in the last digit. They cover sampling alone, and two pairs can agree by chance.

The displacements are those of PET-MAD's harmonic phonons, and DFT's restoring work on them is 1.06 times the harmonic one.

### Wall time and hardware

VASP, r²SCAN+rVV10, self-consistent density and optical spectrum of a supercell of 84 atoms: a median of 77 min of wall time each (72 to 88 over 5 runs, to the nearest minute), on 60 virtual x86-64 CPUs of shared hosts, with one rank on each or on every other one
